# The electronic properties of each polymorph of Sr5Ti9Hg3PbO27

The nominal charges in Sr5Ti9Hg3PbO27 are Sr +2, Ti +4, Hg +2, Pb +2 and O -2. A search with a learned interatomic potential found its low states, of which a few were chosen to stand for the rest. The states were relaxed in DFT (VASP 6.6.1, r²SCAN+rVV10, PAW, a cutoff of 600 eV, no spin-orbit coupling and no U), keeping their symmetry. They were picked by the potential's energies, as the lowest states of the close polymorphs and of some unlike ones, with samples of the orderings, so some low states are left out. The relaxations used a coarser k-mesh than the final energies and bands. A structure is given by its space group, its conventional cell in Å and degrees, and one atom of each site, with its Wyckoff position and fractional coordinates. Wave vectors and meshes refer to the primitive cell that was calculated, which isn't always the one printed. An atom's neighbours are those within 1.2 times the distance of its nearest, with each distance scaled by the two atoms' covalent radii, and any within the sum of those radii.

The states, with their space group (at a looser tolerance than in the listed structures), their energy in meV per atom above the lowest in DFT and in the learned potential, their volume in Å³/atom, and their r²SCAN+rVV10 gap in eV:
F3-1 (one ordering of polymorph F3), P1: 0.0, +0.2, 11.77, 2.26 (3.46 in the hybrid)
F3-13 (an ordering of polymorph F3), P1: +0.9, +1.7, 11.76, 2.37 (3.63 in the hybrid)
F1-45 (an ordering of polymorph F1), P1: +1.0, +1.0, 11.72, 2.27 (3.59 in the hybrid)
F1-1 (one ordering of polymorph F1), P1: +1.0, 0.0, 11.76, 2.42 (3.65 in the hybrid)
F1-SQS (a special quasirandom structure of polymorph F1), P1: +1.8, +1.8, 11.76, 2.42 (3.73 in the hybrid)
F1-200 (an ordering of polymorph F1), P1: +1.9, +3.2, 11.73, 2.21 (3.41 in the hybrid)
F1-146 (an ordering of polymorph F1), P1: +2.3, +2.3, 11.74, 2.36 (3.57 in the hybrid)
F3-65 (an ordering of polymorph F3), P1: +3.4, +4.5, 11.75, 2.26 (3.48 in the hybrid)
F2-1 (one ordering of polymorph F2), P1: +4.5, +6.2, 11.79, 2.62 (3.98 in the hybrid)
F2-3 (an ordering of polymorph F2), P1: +5.0, +7.0, 11.80, 2.57 (3.90 in the hybrid)
F3-134 (an ordering of polymorph F3), P1: +5.4, +7.8, 11.75, 2.11 (3.37 in the hybrid), not fully relaxed
F2-10 (an ordering of polymorph F2), P1: +8.1, +10.2, 11.77, 2.27 (3.48 in the hybrid)
F2-21 (an ordering of polymorph F2), P1: +11.6, +14.3, 11.78, 2.16 (3.36 in the hybrid)
S795 (an ordered state), P1: +14.8, +17.6, 11.80, 1.90 (3.16 in the hybrid)
The hybrid's share of exact exchange is 1/ε∞. For F1-1, F1-SQS, S795, F1-146, F1-45, F1-200, F2-1, F2-10, F2-3 and F2-21 it was taken from another low structure's ε∞. Any other ordering takes its framework's.

The polymorphs in DFT, with the static energy of the lowest state calculated for each, in meV per atom above the lowest of all and then against the competing mixture:
F3: 0.0, +35.1
F1: +1.0, +36.0
F2: +4.5, +39.5
S795: +14.8, +49.9
Of the potential's leading polymorphs, S822 and S843 have no DFT result.
In static DFT Sr5Ti9Hg3PbO27 lies 35.1 meV/atom above Ti3PbO7, SrTiO3, TiO2 and HgO, which are DFT's lowest mixture of the solids that the potential put in a mixture at any temperature. With the potential's free energies shifted by DFT, the lowest polymorph with DFT and its free energy above the products in meV per atom are F3 at +33.5 at 100 K, F3 at +32.3 at 300 K, F3 at +30.6 at 450 K, F3 at +28.6 at 600 K and F3 at +44.3 at 900 K. On that basis, at 100, 300, 450 and 600 K Sr5Ti9Hg3PbO27 is unstable, and would split into HgO, SrTiO3, Ti3PbO7 and TiO2; at 900 K it is unstable, and would split into SrTiO3, Ti3PbO7, TiO2, Hg gas and O2 gas.

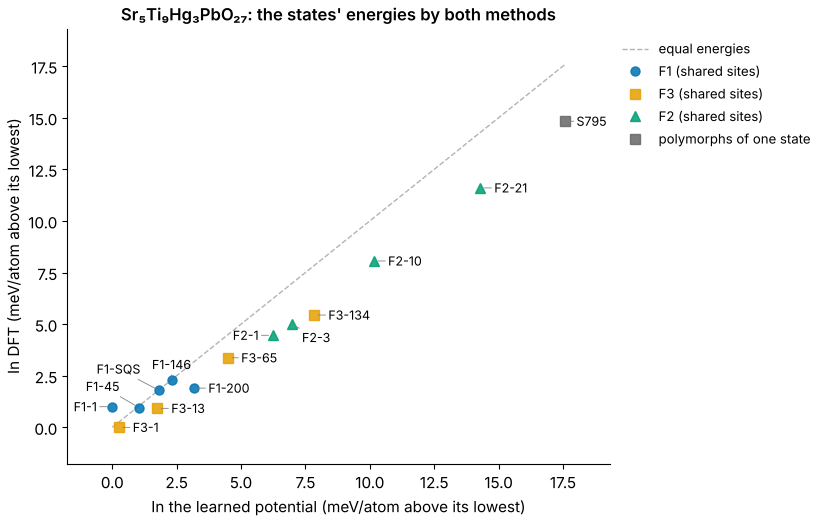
The static energies of the 14 states calculated in r²SCAN+rVV10 against the learned potential's, by polymorph. DFT puts F3-1 lowest, and the potential's lowest of these, F1-1, 1.0 meV/atom above it. After a common shift the two differ by 1.1 meV/atom, as a root mean square.

## Each polymorph's properties

Each polymorph has its own properties, averaged over its own orderings and no others. An ordering's share is the potential's, for all the orderings that it stands for, times the Boltzmann factor of what DFT changes in the energy of its cell. Where one ordering's DFT energy is rough, its polymorph keeps the potential's shares, and DFT moves no weight. An error of 1 meV per atom in a large cell is several kT, so DFT's shares can fall on one ordering by chance, and the average under the potential's own shares follows in brackets. The spread is that over the orderings. The polymorphs' properties are for static structures, with no thermal expansion and no shift of the gap by vibrations.

Polymorph F3 at 100 K: F3-1 79%, F3-13 21%. That is 1.5 effective orderings, and DFT moved 19% of the weight.
volume: 11.77 Å³/atom, spread 0.00 (11.77)
r²SCAN+rVV10 gap: 2.282 eV, spread 0.047 (2.259)
r²SCAN+rVV10 direct gap: 2.540 eV, spread 0.025 (2.528)
gap in the hybrid: 3.491 eV, spread 0.069 (3.458)
mean inverse hole mass: 0.26 per electron mass, spread 0.01 (0.26)
mean inverse electron mass: 0.75 per electron mass, spread 0.03 (0.77)
framework's ε∞: 6.17

Polymorph F3 at 200 K: F3-1 55%, F3-13 44%. That is 2.0 effective orderings, and DFT moved 30% of the weight.
volume: 11.77 Å³/atom, spread 0.00 (11.77)
r²SCAN+rVV10 gap: 2.308 eV, spread 0.057 (2.275)
r²SCAN+rVV10 direct gap: 2.554 eV, spread 0.032 (2.536)
gap in the hybrid: 3.531 eV, spread 0.085 (3.481)
mean inverse hole mass: 0.25 per electron mass, spread 0.02 (0.26)
mean inverse electron mass: 0.73 per electron mass, spread 0.04 (0.75)
framework's ε∞: 6.17

Polymorph F3 at 300 K: F3-13 53%, F3-1 42%, F3-65 4.4%. That is 2.2 effective orderings, and DFT moved 25% of the weight.
volume: 11.77 Å³/atom, spread 0.00 (11.77)
r²SCAN+rVV10 gap: 2.319 eV, spread 0.058 (2.294)
r²SCAN+rVV10 direct gap: 2.557 eV, spread 0.038 (2.545)
gap in the hybrid: 3.548 eV, spread 0.084 (3.509)
mean inverse hole mass: 0.25 per electron mass, spread 0.03 (0.26)
mean inverse electron mass: 0.73 per electron mass, spread 0.07 (0.74)
framework's ε∞: 6.17

Polymorph F3 at 450 K: F3-13 55%, F3-1 30%, F3-65 13%, F3-134 1.9%. That is 2.5 effective orderings, and DFT moved 18% of the weight.
volume: 11.76 Å³/atom, spread 0.01 (11.77)
r²SCAN+rVV10 gap: 2.318 eV, spread 0.064 (2.309)
r²SCAN+rVV10 direct gap: 2.548 eV, spread 0.055 (2.549)
gap in the hybrid: 3.551 eV, spread 0.084 (3.533)
mean inverse hole mass: 0.26 per electron mass, spread 0.04 (0.26)
mean inverse electron mass: 0.75 per electron mass, spread 0.10 (0.75)
framework's ε∞: 6.17

Polymorph F3 at 600 K: F3-13 50%, F3-1 23%, F3-65 20%, F3-134 6.0%. That is 2.8 effective orderings, and DFT moved 13% of the weight.
volume: 11.76 Å³/atom, spread 0.01 (11.76)
r²SCAN+rVV10 gap: 2.308 eV, spread 0.074 (2.311)
r²SCAN+rVV10 direct gap: 2.533 eV, spread 0.073 (2.544)
gap in the hybrid: 3.542 eV, spread 0.088 (3.540)
mean inverse hole mass: 0.27 per electron mass, spread 0.05 (0.26)
mean inverse electron mass: 0.79 per electron mass, spread 0.13 (0.76)
framework's ε∞: 6.17

Polymorph F3 at 750 K: F3-13 45%, F3-65 25%, F3-1 19%, F3-134 11%. That is 3.2 effective orderings, and DFT moved 12% of the weight.
volume: 11.76 Å³/atom, spread 0.01 (11.76)
r²SCAN+rVV10 gap: 2.294 eV, spread 0.085 (2.306)
r²SCAN+rVV10 direct gap: 2.515 eV, spread 0.086 (2.534)
gap in the hybrid: 3.530 eV, spread 0.093 (3.538)
mean inverse hole mass: 0.28 per electron mass, spread 0.06 (0.27)
mean inverse electron mass: 0.82 per electron mass, spread 0.15 (0.78)
framework's ε∞: 6.17

Polymorph F3 at 900 K: F3-13 40%, F3-65 28%, F3-134 17%, F3-1 15%. That is 3.5 effective orderings, and DFT moved 12% of the weight.
volume: 11.76 Å³/atom, spread 0.01 (11.76)
r²SCAN+rVV10 gap: 2.280 eV, spread 0.092 (2.298)
r²SCAN+rVV10 direct gap: 2.499 eV, spread 0.094 (2.522)
gap in the hybrid: 3.517 eV, spread 0.096 (3.531)
mean inverse hole mass: 0.29 per electron mass, spread 0.06 (0.28)
mean inverse electron mass: 0.85 per electron mass, spread 0.16 (0.81)
framework's ε∞: 6.17

Polymorph F3 at 1050 K: F3-13 36%, F3-65 29%, F3-134 22%, F3-1 13%. That is 3.6 effective orderings, and DFT moved 11% of the weight.
volume: 11.76 Å³/atom, spread 0.01 (11.76)
r²SCAN+rVV10 gap: 2.268 eV, spread 0.097 (2.289)
r²SCAN+rVV10 direct gap: 2.485 eV, spread 0.100 (2.510)
gap in the hybrid: 3.506 eV, spread 0.098 (3.523)
mean inverse hole mass: 0.30 per electron mass, spread 0.06 (0.29)
mean inverse electron mass: 0.87 per electron mass, spread 0.17 (0.83)
framework's ε∞: 6.17

Polymorph F3 at 1200 K: F3-13 33%, F3-65 30%, F3-134 27%, F3-1 11%. That is 3.6 effective orderings, and DFT moved 11% of the weight.
volume: 11.76 Å³/atom, spread 0.01 (11.76)
r²SCAN+rVV10 gap: 2.257 eV, spread 0.101 (2.279)
r²SCAN+rVV10 direct gap: 2.474 eV, spread 0.103 (2.499)
gap in the hybrid: 3.497 eV, spread 0.099 (3.515)
mean inverse hole mass: 0.31 per electron mass, spread 0.06 (0.29)
mean inverse electron mass: 0.89 per electron mass, spread 0.17 (0.85)
framework's ε∞: 6.17

Polymorph F3 at 1500 K: F3-134 34%, F3-65 30%, F3-13 28%, F3-1 8.9%. That is 3.5 effective orderings, and DFT moved 11% of the weight.
volume: 11.76 Å³/atom, spread 0.01 (11.76)
r²SCAN+rVV10 gap: 2.241 eV, spread 0.103 (2.262)
r²SCAN+rVV10 direct gap: 2.456 eV, spread 0.105 (2.479)
gap in the hybrid: 3.482 eV, spread 0.100 (3.500)
mean inverse hole mass: 0.31 per electron mass, spread 0.06 (0.30)
mean inverse electron mass: 0.92 per electron mass, spread 0.17 (0.88)
framework's ε∞: 6.17

Polymorph F3 at 1800 K: F3-134 39%, F3-65 29%, F3-13 24%, F3-1 7.5%. That is 3.3 effective orderings, and DFT moved 10% of the weight.
volume: 11.75 Å³/atom, spread 0.01 (11.76)
r²SCAN+rVV10 gap: 2.229 eV, spread 0.104 (2.249)
r²SCAN+rVV10 direct gap: 2.444 eV, spread 0.105 (2.465)
gap in the hybrid: 3.472 eV, spread 0.099 (3.489)
mean inverse hole mass: 0.32 per electron mass, spread 0.06 (0.31)
mean inverse electron mass: 0.94 per electron mass, spread 0.17 (0.91)
framework's ε∞: 6.17

Polymorph F1 at 900 K: F1-45 48%, F1-200 34%, F1-146 14%, F1-1 4.0%. That is 2.7 effective orderings, and DFT moved 15% of the weight.
volume: 11.73 Å³/atom, spread 0.01 (11.73)
r²SCAN+rVV10 gap: 2.268 eV, spread 0.056 (2.286)
r²SCAN+rVV10 direct gap: 2.368 eV, spread 0.102 (2.398)
gap in the hybrid: 3.529 eV, spread 0.085 (3.557)
mean inverse hole mass: 0.38 per electron mass, spread 0.18 (0.42)
mean inverse electron mass: 0.90 per electron mass, spread 0.15 (0.91)

Polymorph F1 at 1050 K: F1-45 45%, F1-200 38%, F1-146 14%, F1-1 3.7%. That is 2.8 effective orderings, and DFT moved 14% of the weight.
volume: 11.73 Å³/atom, spread 0.01 (11.73)
r²SCAN+rVV10 gap: 2.266 eV, spread 0.056 (2.282)
r²SCAN+rVV10 direct gap: 2.361 eV, spread 0.104 (2.389)
gap in the hybrid: 3.523 eV, spread 0.087 (3.549)
mean inverse hole mass: 0.37 per electron mass, spread 0.18 (0.41)
mean inverse electron mass: 0.89 per electron mass, spread 0.14 (0.90)

Polymorph F1 at 1200 K: F1-45 42%, F1-200 40%, F1-146 14%, F1-1 3.5%. That is 2.8 effective orderings, and DFT moved 13% of the weight.
volume: 11.73 Å³/atom, spread 0.01 (11.73)
r²SCAN+rVV10 gap: 2.264 eV, spread 0.057 (2.278)
r²SCAN+rVV10 direct gap: 2.354 eV, spread 0.105 (2.380)
gap in the hybrid: 3.518 eV, spread 0.088 (3.541)
mean inverse hole mass: 0.36 per electron mass, spread 0.18 (0.39)
mean inverse electron mass: 0.88 per electron mass, spread 0.14 (0.90)

Polymorph F1 at 1500 K: F1-200 45%, F1-45 38%, F1-146 14%, F1-1 3.2%. That is 2.7 effective orderings, and DFT moved 11% of the weight.
volume: 11.73 Å³/atom, spread 0.01 (11.73)
r²SCAN+rVV10 gap: 2.261 eV, spread 0.057 (2.273)
r²SCAN+rVV10 direct gap: 2.344 eV, spread 0.106 (2.366)
gap in the hybrid: 3.510 eV, spread 0.088 (3.530)
mean inverse hole mass: 0.34 per electron mass, spread 0.17 (0.37)
mean inverse electron mass: 0.87 per electron mass, spread 0.14 (0.88)

Polymorph F1 at 1800 K: F1-200 48%, F1-45 36%, F1-146 13%, F1-1 2.9%. That is 2.6 effective orderings, and DFT moved 9.1% of the weight.
volume: 11.73 Å³/atom, spread 0.01 (11.73)
r²SCAN+rVV10 gap: 2.258 eV, spread 0.057 (2.268)
r²SCAN+rVV10 direct gap: 2.337 eV, spread 0.106 (2.356)
gap in the hybrid: 3.504 eV, spread 0.089 (3.521)
mean inverse hole mass: 0.33 per electron mass, spread 0.17 (0.36)
mean inverse electron mass: 0.86 per electron mass, spread 0.14 (0.87)

Polymorph F2 at 750 K: F2-3 53%, F2-1 23%, F2-10 23%, F2-21 1.3%. That is 2.6 effective orderings, and DFT moved 3.1% of the weight.
volume: 11.79 Å³/atom, spread 0.01 (11.79)
r²SCAN+rVV10 gap: 2.504 eV, spread 0.139 (2.514)
r²SCAN+rVV10 direct gap: 2.626 eV, spread 0.156 (2.636)
gap in the hybrid: 3.817 eV, spread 0.193 (3.830)
mean inverse hole mass: 0.25 per electron mass, spread 0.04 (0.24)
mean inverse electron mass: 0.95 per electron mass, spread 0.19 (0.96)

Polymorph F2 at 1050 K: F2-3 46%, F2-10 33%, F2-1 17%, F2-21 4.1%. That is 2.9 effective orderings, and DFT moved 2.6% of the weight.
volume: 11.79 Å³/atom, spread 0.01 (11.79)
r²SCAN+rVV10 gap: 2.459 eV, spread 0.159 (2.469)
r²SCAN+rVV10 direct gap: 2.575 eV, spread 0.182 (2.586)
gap in the hybrid: 3.754 eV, spread 0.220 (3.768)
mean inverse hole mass: 0.26 per electron mass, spread 0.04 (0.25)
mean inverse electron mass: 0.90 per electron mass, spread 0.22 (0.91)

Polymorph F2 at 1200 K: F2-3 43%, F2-10 37%, F2-1 15%, F2-21 5.7%. That is 2.9 effective orderings, and DFT moved 2.6% of the weight.
volume: 11.78 Å³/atom, spread 0.01 (11.78)
r²SCAN+rVV10 gap: 2.441 eV, spread 0.164 (2.451)
r²SCAN+rVV10 direct gap: 2.554 eV, spread 0.188 (2.565)
gap in the hybrid: 3.729 eV, spread 0.226 (3.743)
mean inverse hole mass: 0.26 per electron mass, spread 0.04 (0.26)
mean inverse electron mass: 0.88 per electron mass, spread 0.22 (0.89)

Polymorph F2 at 1500 K: F2-10 41%, F2-3 38%, F2-1 12%, F2-21 9.0%. That is 3.0 effective orderings, and DFT moved 2.3% of the weight.
volume: 11.78 Å³/atom, spread 0.01 (11.78)
r²SCAN+rVV10 gap: 2.413 eV, spread 0.168 (2.422)
r²SCAN+rVV10 direct gap: 2.522 eV, spread 0.195 (2.533)
gap in the hybrid: 3.691 eV, spread 0.232 (3.704)
mean inverse hole mass: 0.26 per electron mass, spread 0.04 (0.26)
mean inverse electron mass: 0.86 per electron mass, spread 0.22 (0.86)

Polymorph F2 at 1800 K: F2-10 43%, F2-3 34%, F2-21 12%, F2-1 11%. That is 3.0 effective orderings, and DFT moved 2.1% of the weight.
volume: 11.78 Å³/atom, spread 0.01 (11.78)
r²SCAN+rVV10 gap: 2.392 eV, spread 0.170 (2.401)
r²SCAN+rVV10 direct gap: 2.497 eV, spread 0.198 (2.508)
gap in the hybrid: 3.663 eV, spread 0.233 (3.675)
mean inverse hole mass: 0.27 per electron mass, spread 0.03 (0.26)
mean inverse electron mass: 0.84 per electron mass, spread 0.22 (0.85)

Polymorph S795, which is taken as one ordered structure:
volume: 11.80 Å³/atom
r²SCAN+rVV10 gap: 1.897 eV
r²SCAN+rVV10 direct gap: 2.175 eV
gap in the hybrid: 3.164 eV
mean inverse hole mass: 0.64 per electron mass
mean inverse electron mass: 0.57 per electron mass

The average r²SCAN+rVV10 gap of polymorph F1 at 300 K, as each ordering's share times its value:
F1-45: 0.7546 × 2.271 = 1.7137
F1-200: 0.1211 × 2.212 = 0.2678
F1-146: 0.0660 × 2.357 = 0.1555
F1-1: 0.0583 × 2.423 = 0.1412
The sum is 2.2782 over shares of 0.9999, which gives 2.278 eV.

The average r²SCAN+rVV10 gap of polymorph F1 at 900 K, as each ordering's share times its value:
F1-45: 0.4809 × 2.271 = 1.0921
F1-200: 0.3429 × 2.212 = 0.7584
F1-146: 0.1362 × 2.357 = 0.3210
F1-1: 0.0400 × 2.423 = 0.0969
The sum is 2.2684 over shares of 1.0000, which gives 2.268 eV.

The average r²SCAN+rVV10 gap of polymorph F3 at 300 K, as each ordering's share times its value:
F3-13: 0.5323 × 2.373 = 1.2633
F3-1: 0.4214 × 2.258 = 0.9514
F3-65: 0.0445 × 2.261 = 0.1005
F3-134: 0.0018 × 2.111 = 0.0038
The sum is 2.3190 over shares of 1.0000, which gives 2.319 eV.

The average r²SCAN+rVV10 gap of polymorph F3 at 900 K, as each ordering's share times its value:
F3-13: 0.4014 × 2.373 = 0.9526
F3-65: 0.2764 × 2.261 = 0.6249
F3-134: 0.1700 × 2.111 = 0.3588
F3-1: 0.1522 × 2.258 = 0.3436
The sum is 2.2800 over shares of 1.0000, which gives 2.280 eV.

The average r²SCAN+rVV10 gap of polymorph F2 at 900 K, as each ordering's share times its value:
F2-3: 0.4935 × 2.565 = 1.2659
F2-10: 0.2856 × 2.266 = 0.6472
F2-1: 0.1953 × 2.618 = 0.5112
F2-21: 0.0256 × 2.163 = 0.0555
The sum is 2.4797 over shares of 1.0000, which gives 2.480 eV.

The mean density of states of polymorph F1 at 300 K, per eV and atom, every 0.2 eV from -8 eV, with each ordering's valence top or Fermi level at 0:
0.00 0.00 0.00 0.01 0.08 0.09 0.04 0.00 0.03 0.13 0.09 0.50 0.91 1.00 0.55 0.19 0.27 0.46 0.71 0.85 0.89 0.84 0.75 0.76 0.79 0.85 0.80 0.72 0.70 0.66 0.68 0.68 0.68 0.76 0.95 1.02 1.00 0.79 0.64 0.50 0.15 0.01 0.00 0.00 0.00 0.00 0.00 0.00 0.00 0.00 0.00 0.01 0.10 0.26 0.40 0.51 0.44 0.48 0.62 0.83 0.95 0.89 0.69 0.41 0.11 0.17 0.26 0.28 0.35 0.29 0.27 0.34 0.33 0.29 0.27 0.26 0.26 0.22

The mean density of states of polymorph F1 at 900 K, per eV and atom, every 0.2 eV from -8 eV, with each ordering's valence top or Fermi level at 0:
0.00 0.00 0.00 0.01 0.07 0.09 0.05 0.00 0.02 0.08 0.08 0.50 0.90 1.04 0.61 0.19 0.28 0.43 0.69 0.85 0.90 0.84 0.75 0.76 0.79 0.87 0.83 0.71 0.69 0.64 0.69 0.68 0.66 0.76 0.95 1.03 1.01 0.79 0.65 0.50 0.17 0.01 0.00 0.00 0.00 0.00 0.00 0.00 0.00 0.00 0.00 0.01 0.09 0.24 0.39 0.52 0.44 0.47 0.60 0.81 0.95 0.92 0.72 0.43 0.10 0.15 0.24 0.30 0.34 0.31 0.26 0.34 0.34 0.29 0.27 0.26 0.26 0.22

The mean density of states of polymorph F3 at 300 K, per eV and atom, every 0.2 eV from -8 eV, with each ordering's valence top or Fermi level at 0:
0.00 0.00 0.00 0.02 0.08 0.08 0.03 0.00 0.03 0.25 0.30 0.56 0.66 0.79 0.59 0.19 0.25 0.50 0.83 0.90 0.82 0.81 0.79 0.84 0.88 0.85 0.73 0.72 0.69 0.64 0.68 0.67 0.72 0.82 0.96 1.00 0.94 0.76 0.59 0.43 0.14 0.01 0.00 0.00 0.00 0.00 0.00 0.00 0.00 0.00 0.00 0.01 0.07 0.23 0.41 0.48 0.48 0.53 0.66 0.77 1.01 0.92 0.60 0.38 0.15 0.18 0.29 0.31 0.33 0.32 0.27 0.34 0.33 0.27 0.26 0.29 0.27

The mean density of states of polymorph F3 at 900 K, per eV and atom, every 0.2 eV from -8 eV, with each ordering's valence top or Fermi level at 0:
0.00 0.00 0.00 0.01 0.08 0.09 0.04 0.00 0.01 0.17 0.27 0.55 0.77 0.89 0.55 0.20 0.25 0.44 0.79 0.89 0.83 0.82 0.80 0.82 0.86 0.86 0.76 0.72 0.69 0.65 0.67 0.67 0.73 0.82 0.96 0.98 0.93 0.76 0.61 0.46 0.14 0.01 0.00 0.00 0.00 0.00 0.00 0.00 0.00 0.00 0.00 0.01 0.07 0.23 0.40 0.48 0.47 0.51 0.65 0.77 1.01 0.95 0.63 0.37 0.12 0.17 0.28 0.31 0.33 0.31 0.28 0.34 0.34 0.28 0.26 0.28 0.25

The mean density of states of polymorph F2 at 300 K, per eV and atom, every 0.2 eV from -8 eV, with each ordering's valence top or Fermi level at 0:
0.00 0.00 0.00 0.00 0.04 0.15 0.04 0.00 0.00 0.01 0.14 0.39 0.84 1.09 0.79 0.17 0.27 0.30 0.52 0.87 0.90 0.81 0.80 0.81 0.84 0.83 0.83 0.78 0.69 0.65 0.65 0.66 0.73 0.84 0.95 0.97 0.88 0.75 0.69 0.64 0.26 0.01 0.00 0.00 0.00 0.00 0.00 0.00 0.00 0.00 0.00 0.00 0.01 0.10 0.36 0.49 0.46 0.45 0.55 0.69 0.92 1.05 0.84 0.57 0.17 0.06 0.19 0.30 0.34 0.30 0.33 0.36 0.36 0.33 0.27 0.25 0.22 0.25

The mean density of states of polymorph F2 at 900 K, per eV and atom, every 0.2 eV from -8 eV, with each ordering's valence top or Fermi level at 0:
0.00 0.00 0.00 0.00 0.06 0.13 0.03 0.00 0.00 0.01 0.14 0.49 0.94 1.09 0.62 0.18 0.28 0.31 0.60 0.88 0.88 0.81 0.80 0.81 0.83 0.83 0.84 0.76 0.67 0.65 0.66 0.68 0.73 0.87 0.96 0.95 0.86 0.72 0.67 0.59 0.21 0.01 0.00 0.00 0.00 0.00 0.00 0.00 0.00 0.00 0.00 0.01 0.04 0.13 0.38 0.49 0.46 0.45 0.56 0.73 0.97 1.02 0.79 0.49 0.12 0.08 0.20 0.32 0.33 0.29 0.33 0.36 0.36 0.33 0.27 0.25 0.23 0.25

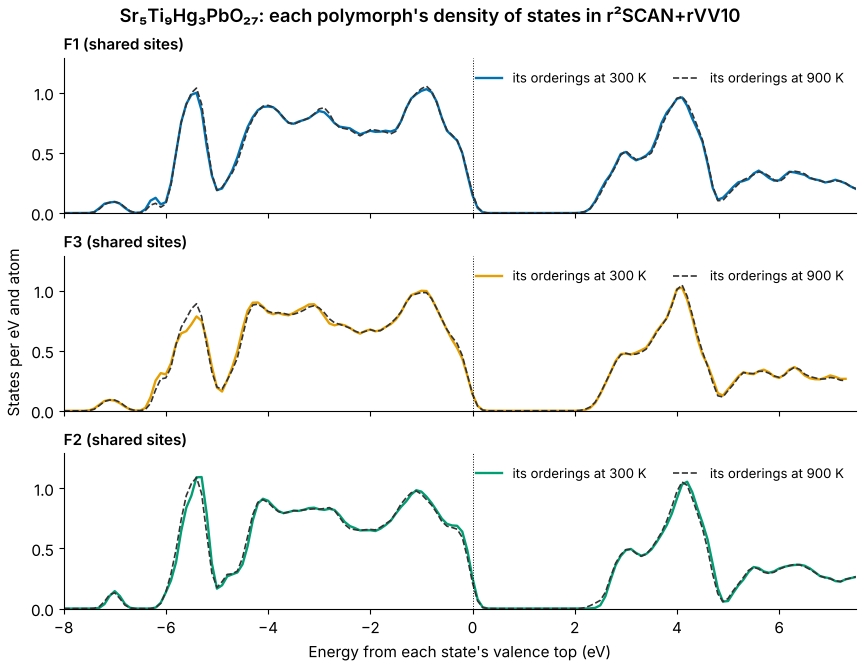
The density of states of F1, F3 and F2, the lowest 3 polymorphs in the potential at 300 K that have DFT. F1, F3 and F2 are each averaged over its own static orderings, as weighted at 300 and 900 K. Each state's valence top is put at 0, and each is smeared by 0.1 eV.
